# Band edges against the vacuum: YbUCr2Se6, polymorph F2

The nominal charges in YbUCr2Se6 are Yb +3, U +3, Cr +3 and Se -2.

## Set-up

The slabs are cut from F2-1, the ordering of polymorph F2 that stands for the most weight at 300 K, 86%. All the spins start parallel. No other order or filling of the orbitals was tried in the slabs. U is 3 eV on Cr, 9.2 eV on Yb and 4.1 eV on U, as calculated for this crystal. The crystal's cell and atoms were relaxed without U, and are kept. The slabs are those of the surface energies, with the same indices.

A crystal's levels have no zero of their own, so a slab ties them to the vacuum. A thin slab's own levels are moved by its faces and by confinement, so the crystal's edges are carried into it instead, by the potential at the cores of the atoms in its middle. The ionisation energy runs from the valence top to the vacuum, and the electron affinity from the conduction bottom. Both depend on the face, through its dipole.

## The crystal

In r²SCAN+rVV10+U on a 6×3×2 mesh, VASP printed the potential at each atom's core, and the levels at the k-points of the two edges:

```
 average (electrostatic) potential at core
       1 -98.2667       2 -98.0345       3 -98.0345       4 -98.2667       5 -55.7139
       6 -55.7139       7 -56.6484       8 -56.1790       9 -56.1790      10 -56.6484
      11 -56.5890      12 -56.5890      13 -56.1790      14 -56.6484      15 -56.6484
      16 -56.1790      17 -69.3655      18 -69.3655      19 -95.0717      20 -95.0717

 spin component 1
 k-point     1 :       0.0000    0.0000    0.0000
  band No.  band energies     occupation 
    108       5.8172      1.00000
    109       5.8515      1.00000
    110       5.9436      0.87451
    111       6.0376      0.00051
    112       6.0502      0.00005
    113       6.2030      0.00000

 spin component 1
 k-point    12 :       0.5000    0.0000    0.5000
  band No.  band energies     occupation 
    108       5.1773      1.00000
    109       5.1930      1.00000
    110       5.2033      1.00000
    111       5.9923      0.12484
    112       6.4878      0.00000
    113       6.5273      0.00000
```

The highest filled level is 5.944 eV and the lowest empty one 5.992, on the crystal's own zero. The gap on this mesh is 0.048 eV.

## The (101) face

The slab has 40 atoms in 2 repeats of the crystal, and as cut is 13.8 Å thick. No thicker one was run in DFT.

This is VASP's electrostatic energy of an electron, averaged over planes, on the slab's own zero. Each pair is a height above the slab's middle in Å and the energy in eV.

```
−14.11 5.907; −13.61 5.907; −13.11 5.907; −12.61 5.907; −12.11 5.907; −11.61 5.907; −11.11 5.907; −10.61 5.907; −10.11 5.906; −9.61 5.902; −9.11 5.885; −8.61 5.810; −8.11 5.478; −7.61 4.014; −7.11 0.114; −6.61 −3.306; −6.11 −6.336; −5.61 −9.705; −5.11 −7.203; −4.61 −3.712; −4.11 −2.153; −3.61 −3.471; −3.11 −3.792; −2.61 −7.149; −2.11 −11.805; −1.61 −12.309; −1.11 −7.359; −0.61 −3.802; −0.11 −2.599; 0.39 −2.041; 0.89 −4.002; 1.39 −5.915; 1.89 −7.949; 2.39 −5.710; 2.89 −3.940; 3.39 −2.595; 3.89 −2.486; 4.39 −3.297; 4.89 −7.517; 5.39 −13.231; 5.89 −11.311; 6.39 −5.833; 6.89 −1.808; 7.39 1.934; 7.89 4.766; 8.39 5.412; 8.89 5.561; 9.39 5.595; 9.89 5.603; 10.39 5.605; 10.89 5.605; 11.39 5.605; 11.89 5.605; 12.39 5.605; 12.89 5.605; 13.39 5.605; 13.89 5.605
```

The vacuum level, read 1.5 Å from the cell's edge, is 5.907 eV below the slab and 5.605 above it. It changes by 0.000 eV over the next 0.7 Å inward.

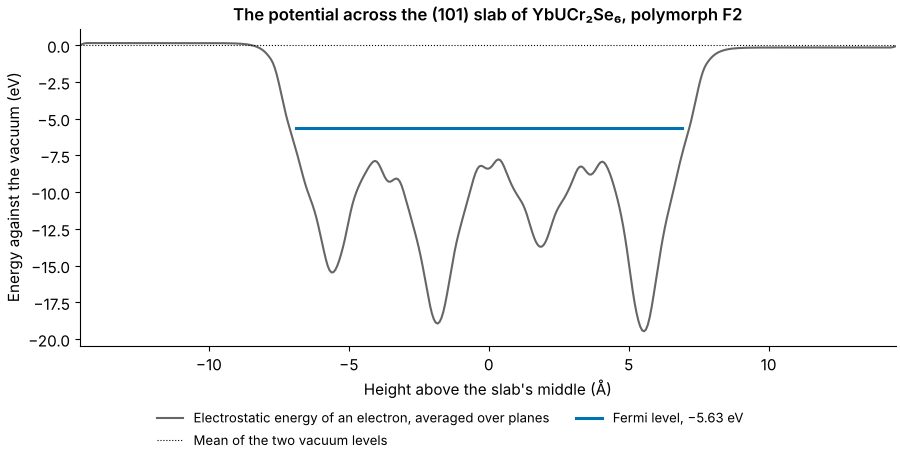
The potential across the (101) slab in r²SCAN+rVV10+U, with its Fermi level. The step at the cell's edge is the dipole correction.

```
 E-fermi :   0.1279     XC(G=0):  -6.0246     alpha+bet : -6.1267
```

The slab's Fermi level is 0.128 eV, so its work function is 5.78 and 5.48 eV below and above. The crystal has a gap and this slab has none, so the face's own states hold the Fermi level, and it gives no band edges.

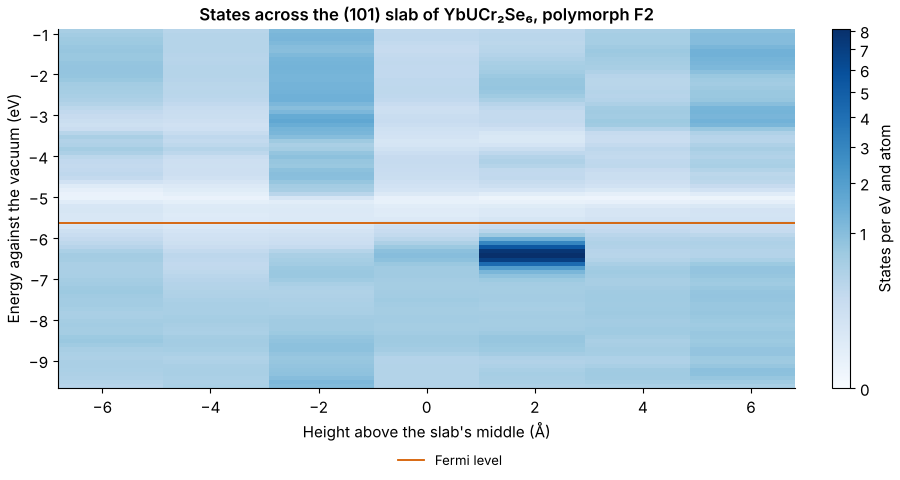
The density of states in slices across the (101) slab in r²SCAN+rVV10+U, counting only what lies within the atoms' spheres, with each atom shared between its two nearest slices. It comes from a 6×2×1 mesh with each level broadened by a Gaussian of 0.1 eV, so edges are blurred and a wide band can show false dips. The colour scale is stretched at its low end, so that faint states show.

## Limits

The faces are clean and in vacuum. Water, adsorbates or another termination add dipoles, which would move these levels. Spin–orbit coupling is left out, and would move an edge that lies on a heavy element. An edge that lies in a shell with a U moves with that U, whose own error isn't in the bar, and multiplets are left out. (101) gives no band edges, since its slab has no gap, so the face's own states set the potential inside it.

The crystal's DFT run describes Yb²⁺ and U⁴⁺, the valence that HSE06 favours. With these Hubbard terms it is only metastable, and Yb³⁺ with U³⁺ lies lower. In the slab of (101) some Yb has a moment, so its values partly measure that change of valence. Its surface energy is therefore probably too low, by an amount that its error bar leaves out.
